# Band edges against the vacuum: Tl2GaRhF6, polymorph S1

The nominal charges in Tl2GaRhF6 are Tl +1, Ga +1, Rh +3 and F -1.

## Set-up

The slabs are cut from polymorph S1, as DFT relaxed it. The slabs are those of the surface energies, with the same indices.

A crystal's levels have no zero of their own, so a slab ties them to the vacuum. A thin slab's own levels are moved by its faces and by confinement, so the crystal's edges are carried into it instead, by the potential at the cores of the atoms in its middle. The ionisation energy runs from the valence top to the vacuum, and the electron affinity from the conduction bottom. Both depend on the face, through its dipole.

## The crystal

In r²SCAN+rVV10 on a 4×3×2 mesh, VASP printed the potential at each atom's core, and the levels at the k-points of the two edges:

```
 average (electrostatic) potential at core
       1-120.4142       2-120.4142       3-119.8349       4-119.8349       5-120.6841
       6-120.6841       7-119.3110       8-119.3110       9-119.5985      10-119.5985
      11-119.7077      12-119.7077      13-120.4460      14-120.4460      15-120.0939
      16-120.0939      17-120.2357      18-120.2357      19-119.3143      20-119.3143
      21-119.6624      22-119.6624      23-119.4720      24-119.4720      25-118.2622
      26-117.9820      27-118.4180      28-117.9927      29-101.9538      30-101.9538
      31-101.7435      32-101.7435      33 -55.7766      34 -55.7766      35 -55.5604
      36 -55.8122      37 -55.5954      38 -55.5954      39 -55.5604      40 -55.8122

 k-point     1 :       0.0000    0.0000    0.0000
  band No.  band energies     occupation 
    202       2.6319      2.00000
    203       2.6613      2.00000
    204       2.6984      2.00000
    205       3.8217      0.00000
    206       4.1706      0.00000
    207       4.4679      0.00000

 k-point    13 :       0.5000    0.3333    0.5000
  band No.  band energies     occupation 
    202       2.5319      2.00000
    203       2.6441      2.00000
    204       2.6908      2.00000
    205       3.6292      0.00000
    206       3.8033      0.00000
    207       4.4703      0.00000
```

The highest filled level is 2.698 eV and the lowest empty one 3.629, on the crystal's own zero. The band structure of this state, which has more k-points and is given with its DFT results, found its top 0.000 eV above the mesh's, so at 2.698 eV, and a gap of 0.931.

## The (0 1 −1) face

The slab has 80 atoms in 2 repeats of the crystal, and as cut is 16.2 Å thick. No thicker one was run in DFT.

This is VASP's electrostatic energy of an electron, averaged over planes, on the slab's own zero. Each pair is a height above the slab's middle in Å and the energy in eV.

```
−14.82 4.654; −14.32 4.654; −13.82 4.654; −13.32 4.654; −12.82 4.654; −12.32 4.654; −11.82 4.653; −11.32 4.653; −10.82 4.652; −10.32 4.648; −9.82 4.631; −9.32 4.540; −8.82 4.012; −8.32 0.539; −7.82 −5.337; −7.32 −5.516; −6.82 −5.335; −6.32 −4.524; −5.82 −4.929; −5.32 −6.002; −4.82 −1.236; −4.32 −0.634; −3.82 −1.489; −3.32 −1.898; −2.82 −4.329; −2.32 −7.042; −1.82 −3.235; −1.32 −1.861; −0.82 −1.479; −0.32 0.058; 0.18 −2.147; 0.68 −6.153; 1.18 −5.100; 1.68 −4.986; 2.18 −5.218; 2.68 −5.211; 3.18 −6.039; 3.68 −1.059; 4.18 −0.720; 4.68 −1.029; 5.18 −1.904; 5.68 −3.578; 6.18 −5.952; 6.68 −4.246; 7.18 −3.338; 7.68 −2.296; 8.18 0.769; 8.68 2.657; 9.18 3.461; 9.68 3.674; 10.18 3.721; 10.68 3.732; 11.18 3.735; 11.68 3.736; 12.18 3.737; 12.68 3.737; 13.18 3.738; 13.68 3.738; 14.18 3.738; 14.68 3.738
```

The vacuum level, read 1.5 Å from the cell's edge, is 4.654 eV below the slab and 3.738 above it. It changes by 0.000 eV over the next 0.7 Å inward.

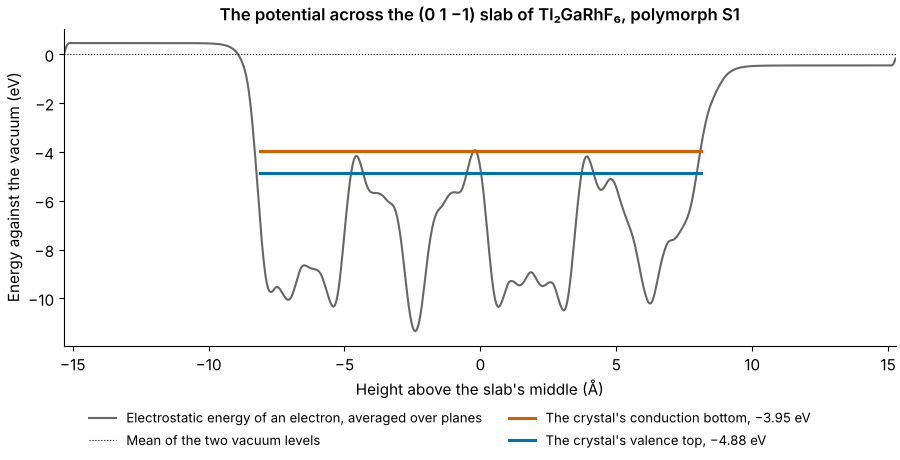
The potential across the (0 1 −1) slab in r²SCAN+rVV10, with the crystal's band edges placed on it. The step at the cell's edge is the dipole correction.

VASP printed the potential at each atom's core, and the levels at the k-points of the slab's highest filled one and its lowest empty one:

```
 average (electrostatic) potential at core
       1-123.2922       2-123.3636       3-123.3708       4-123.1696       5-122.4186
       6-122.2361       7-122.8274       8-122.6857       9-123.6940      10-123.5901
      11-123.7567      12-123.4222      13-123.3230      14-122.6746      15-123.3203
      16-123.6536      17-122.8796      18-122.6937      19-122.5818      20-122.9015
      21-123.5038      22-123.0365      23-122.7150      24-123.2168      25-123.6166
      26-124.0582      27-123.8581      28-123.7495      29-123.0929      30-122.9726
      31-123.0778      32-123.1546      33-123.7890      34-123.8795      35-124.1022
      36-123.5308      37-123.1367      38-122.7342      39-122.9959      40-123.3309
      41-122.7383      42-122.8383      43-122.7787      44-122.6966      45-122.9573
      46-123.1159      47-122.2289      48-123.0003      49-121.3210      50-121.4062
      51-121.4076      52-121.4515      53-121.8498      54-121.6280      55-121.3973
      56-121.1684      57-105.2156      58-104.9335      59-105.9966      60-105.4569
      61-105.1513      62-105.2488      63-105.3107      64-105.0935      65 -59.6103
      66 -59.1999      67 -58.9603      68 -58.9522      69 -58.8805      70 -58.9578
      71 -58.9139      72 -59.1560      73 -59.1920      74 -59.1482      75 -59.1984
      76 -59.0642      77 -59.1163      78 -59.0825      79 -59.4331      80 -59.6138

 k-point     1 :       0.0000    0.0000    0.0000
  band No.  band energies     occupation 
    406      -0.6797      2.00000
    407      -0.6352      2.00000
    408      -0.5455      2.00000
    409       0.3328      0.00000
    410       0.5053      0.00000
    411       0.6332      0.00000

 k-point     3 :       0.5000    0.0000    0.0000
  band No.  band energies     occupation 
    406      -0.7233      2.00000
    407      -0.6396      2.00000
    408      -0.5473      2.00000
    409      -0.2100      0.00000
    410      -0.0170      0.00000
    411       0.3251      0.00000
```

The potential at each atom's core, in eV, is compared with that at the same site of the crystal. The atoms marked as inner give the shift between the two zeros, and the others show how far the face's influence reaches.

| Atom | Height (Å) | In the slab | In the crystal | Shift | Inner |
| --- | --- | --- | --- | --- | --- |
| F 1 | −8.05 | −123.292 | −120.236 | −3.056 |  |
| F 2 | −7.98 | −123.364 | −120.684 | −2.680 |  |
| F 3 | −7.80 | −123.371 | −120.446 | −2.925 |  |
| Rh 57 | −7.78 | −105.216 | −101.743 | −3.472 |  |
| F 4 | −7.70 | −123.170 | −120.414 | −2.755 |  |
| Rh 58 | −7.66 | −104.933 | −101.954 | −2.980 |  |
| F 6 | −7.18 | −122.236 | −119.599 | −2.638 |  |
| F 5 | −7.11 | −122.419 | −119.662 | −2.756 |  |
| Tl 65 | −6.91 | −59.610 | −55.812 | −3.798 |  |
| Ga 50 | −6.69 | −121.406 | −118.418 | −2.988 |  |
| Ga 49 | −6.68 | −121.321 | −118.262 | −3.059 |  |
| Tl 66 | −6.47 | −59.200 | −55.812 | −3.388 |  |
| F 7 | −6.09 | −122.827 | −119.599 | −3.229 |  |
| F 8 | −5.98 | −122.686 | −119.662 | −3.023 |  |
| F 9 | −5.54 | −123.694 | −120.414 | −3.280 |  |
| Rh 59 | −5.51 | −105.997 | −101.954 | −4.043 |  |
| F 10 | −5.40 | −123.590 | −120.446 | −3.144 |  |
| Rh 60 | −5.38 | −105.457 | −101.743 | −3.713 |  |
| F 11 | −5.26 | −123.757 | −120.684 | −3.073 |  |
| F 12 | −5.16 | −123.422 | −120.236 | −3.187 |  |
| Tl 67 | −4.50 | −58.960 | −55.777 | −3.184 |  |
| F 13 | −4.10 | −123.323 | −119.835 | −3.488 |  |
| F 14 | −3.99 | −122.675 | −119.314 | −3.360 |  |
| Tl 68 | −3.80 | −58.952 | −55.595 | −3.357 |  |
| F 15 | −3.46 | −123.320 | −119.708 | −3.613 |  |
| F 16 | −3.36 | −123.654 | −120.094 | −3.560 |  |
| F 17 | −2.72 | −122.880 | −119.472 | −3.408 | yes |
| Tl 69 | −2.65 | −58.880 | −55.560 | −3.320 | yes |
| F 18 | −2.51 | −122.694 | −119.311 | −3.383 | yes |
| Ga 51 | −2.40 | −121.408 | −117.982 | −3.426 | yes |
| Ga 52 | −2.40 | −121.451 | −117.993 | −3.459 | yes |
| F 19 | −2.29 | −122.582 | −119.311 | −3.271 | yes |
| Tl 70 | −2.15 | −58.958 | −55.560 | −3.397 | yes |
| F 20 | −2.08 | −122.901 | −119.472 | −3.430 | yes |
| F 21 | −1.44 | −123.504 | −120.094 | −3.410 | yes |
| F 22 | −1.42 | −123.037 | −119.708 | −3.329 | yes |
| Tl 71 | −1.00 | −58.914 | −55.595 | −3.319 | yes |
| F 23 | −0.83 | −122.715 | −119.314 | −3.401 | yes |
| F 24 | −0.69 | −123.217 | −119.835 | −3.382 | yes |
| Tl 72 | −0.40 | −59.156 | −55.777 | −3.379 | yes |
| F 25 | 0.40 | −123.617 | −120.236 | −3.381 | yes |
| F 26 | 0.48 | −124.058 | −120.684 | −3.374 | yes |
| Rh 61 | 0.64 | −105.151 | −101.743 | −3.408 | yes |
| F 27 | 0.66 | −123.858 | −120.446 | −3.412 | yes |
| Rh 62 | 0.76 | −105.249 | −101.954 | −3.295 | yes |
| F 28 | 0.76 | −123.749 | −120.414 | −3.335 | yes |
| F 29 | 1.27 | −123.093 | −119.662 | −3.430 | yes |
| F 30 | 1.37 | −122.973 | −119.599 | −3.374 | yes |
| Tl 73 | 1.58 | −59.192 | −55.812 | −3.380 | yes |
| Ga 53 | 1.86 | −121.850 | −118.418 | −3.432 | yes |
| Ga 54 | 1.86 | −121.628 | −118.262 | −3.366 | yes |
| Tl 74 | 2.15 | −59.148 | −55.812 | −3.336 | yes |
| F 31 | 2.35 | −123.078 | −119.599 | −3.479 | yes |
| F 32 | 2.45 | −123.155 | −119.662 | −3.492 | yes |
| F 33 | 2.96 | −123.789 | −120.414 | −3.375 | yes |
| Rh 63 | 2.97 | −105.311 | −101.954 | −3.357 | yes |
| F 34 | 3.06 | −123.879 | −120.446 | −3.433 | yes |
| Rh 64 | 3.08 | −105.094 | −101.743 | −3.350 | yes |
| F 35 | 3.25 | −124.102 | −120.684 | −3.418 |  |
| F 36 | 3.31 | −123.531 | −120.236 | −3.295 |  |
| Tl 75 | 4.08 | −59.198 | −55.777 | −3.422 |  |
| F 37 | 4.37 | −123.137 | −119.835 | −3.302 |  |
| F 38 | 4.50 | −122.734 | −119.314 | −3.420 |  |
| Tl 76 | 4.64 | −59.064 | −55.595 | −3.469 |  |
| F 40 | 5.14 | −123.331 | −120.094 | −3.237 |  |
| F 39 | 5.24 | −122.996 | −119.708 | −3.288 |  |
| F 41 | 5.59 | −122.738 | −119.472 | −3.266 |  |
| Tl 77 | 5.90 | −59.116 | −55.560 | −3.556 |  |
| F 42 | 6.05 | −122.838 | −119.311 | −3.527 |  |
| Ga 56 | 6.07 | −121.168 | −117.993 | −3.176 |  |
| Ga 55 | 6.12 | −121.397 | −117.982 | −3.415 |  |
| F 43 | 6.30 | −122.779 | −119.311 | −3.468 |  |
| F 44 | 6.49 | −122.697 | −119.472 | −3.225 |  |
| F 46 | 6.95 | −123.116 | −119.708 | −3.408 |  |
| F 45 | 7.10 | −122.957 | −120.094 | −2.863 |  |
| Tl 78 | 7.12 | −59.083 | −55.560 | −3.522 |  |
| Tl 79 | 7.33 | −59.433 | −55.595 | −3.838 |  |
| F 47 | 7.51 | −122.229 | −119.314 | −2.915 |  |
| F 48 | 7.80 | −123.000 | −119.835 | −3.165 |  |
| Tl 80 | 7.97 | −59.614 | −55.777 | −3.837 |  |

The 32 inner atoms' mean shift is −3.385 eV, with a scatter of 0.049 about a slope that, if it went on, would drop 0.03 eV from the middle to a side.

So the crystal's valence top lies at 2.698 + (−3.385) = −0.687 eV on the slab's zero. The ionisation energy is 4.196 − (−0.687) = 4.883 eV, as the mean of 5.34 below and 4.42 above. The electron affinity is that less the gap, 4.883 − 0.931 = 3.952 eV.

To test the mesh, the slab's starting geometry is run on 4×2×1 and on 6×3×1. The cores' potentials and the planar averages, on each in turn:

```
 average (electrostatic) potential at core
       1-123.3381       2-123.3622       3-123.4119       4-123.2191       5-122.4165
       6-122.2884       7-122.8134       8-122.6527       9-123.6586      10-123.4982
      11-123.6463      12-123.3456      13-123.2152      14-122.5234      15-123.1917
      16-123.5445      17-122.7976      18-122.5656      19-122.4507      20-122.7685
      21-123.4099      22-122.9181      23-122.6204      24-123.0762      25-123.5380
      26-123.9565      27-123.7797      28-123.6564      29-123.0066      30-122.8837
      31-122.9732      32-123.0395      33-123.7035      34-123.7878      35-124.0551
      36-123.4796      37-123.0547      38-122.7273      39-122.9014      40-123.3062
      41-122.7700      42-122.8478      43-122.8131      44-122.7341      45-123.1645
      46-123.1342      47-122.3561      48-123.0565      49-121.3482      50-121.4147
      51-121.2657      52-121.3223      53-121.7658      54-121.5450      55-121.4098
      56-121.2199      57-105.1904      58-104.9227      59-105.9254      60-105.3818
      61-105.0941      62-105.1498      63-105.2404      64-104.9769      65 -59.5744
      66 -59.1535      67 -58.8888      68 -58.8733      69 -58.7910      70 -58.8439
      71 -58.7870      72 -59.0409      73 -59.1210      74 -59.0243      75 -59.1584
      76 -59.0607      77 -59.1747      78 -59.1837      79 -59.4480      80 -59.6776

−13.82 4.770; −12.32 4.757; −10.82 4.731; −9.32 4.589; −7.82 −5.234; −6.32 −4.544; −4.82 −1.235; −3.32 −1.834; −1.82 −3.117; −0.32 0.161; 1.18 −5.007; 2.68 −5.130; 4.18 −0.784; 5.68 −3.419; 7.18 −3.046; 8.68 2.317; 10.18 3.524; 11.68 3.522; 13.18 3.516

 average (electrostatic) potential at core
       1-123.3788       2-123.3984       3-123.4520       4-123.2532       5-122.4479
       6-122.3177       7-122.8381       8-122.6768       9-123.6849      10-123.5206
      11-123.6733      12-123.3662      13-123.2343      14-122.5346      15-123.2065
      16-123.5537      17-122.8009      18-122.5651      19-122.4516      20-122.7646
      21-123.4018      22-122.9089      23-122.6092      24-123.0626      25-123.5201
      26-123.9362      27-123.7610      28-123.6361      29-122.9867      30-122.8645
      31-122.9495      32-123.0162      33-123.6799      34-123.7620      35-124.0310
      36-123.4541      37-123.0276      38-122.6972      39-122.8709      40-123.2737
      41-122.7387      42-122.8120      43-122.7789      44-122.6967      45-123.1270
      46-123.0959      47-122.3167      48-123.0141      49-121.3763      50-121.4440
      51-121.2678      52-121.3230      53-121.7446      54-121.5246      55-121.3768
      56-121.1866      57-105.2290      58-104.9522      59-105.9633      60-105.4111
      61-105.0702      62-105.1230      63-105.2169      64-104.9516      65 -59.6080
      66 -59.1795      67 -58.9058      68 -58.8800      69 -58.7921      70 -58.8406
      71 -58.7803      72 -59.0272      73 -59.0990      74 -58.9992      75 -59.1310
      76 -59.0311      77 -59.1417      78 -59.1428      79 -59.4083      80 -59.6324

−13.82 4.638; −12.32 4.639; −10.82 4.639; −9.32 4.535; −7.82 −5.266; −6.32 −4.572; −4.82 −1.254; −3.32 −1.840; −1.82 −3.113; −0.32 0.175; 1.18 −4.986; 2.68 −5.106; 4.18 −0.758; 5.68 −3.388; 7.18 −3.009; 8.68 2.364; 10.18 3.595; 11.68 3.611; 13.18 3.610
```

The vacuum level less the inner cores' mean is 4.143 − (−108.653) = 112.796 eV on the first, and 4.124 − (−108.639) = 112.763 on the second.

At each point of the relaxation the driver returned the mean vacuum level and the held cores' mean potential, in eV.

| Point | Vacuum | Cores | Difference |
| --- | --- | --- | --- |
| 1 | 4.142 | −108.653 | 112.795 |
| 2 | 4.204 | −108.766 | 112.970 |
| 3 | 4.196 | −108.755 | 112.951 |

For both energies the error in eV is 0.049 for the inner cores' scatter, 0.027 for the field inside, 0.019 for the last step of the relaxation and 0.033 for the mesh, which combine as √(0.049² + 0.027² + 0.019² + 0.033²) = 0.068. The slab's highest filled level lies 0.14 eV above the crystal's valence top. Within the atoms' spheres it is 92% Rh d and 8% F p, with 61% on the 35% of the atoms that lie within 2.5 Å of the outermost. The slab's lowest empty level lies 0.45 eV below the crystal's conduction bottom. Within the atoms' spheres it is 83% Rh d, 8% F p and 4% Tl s, with 37% on the 35% of the atoms that lie within 2.5 Å of the outermost.

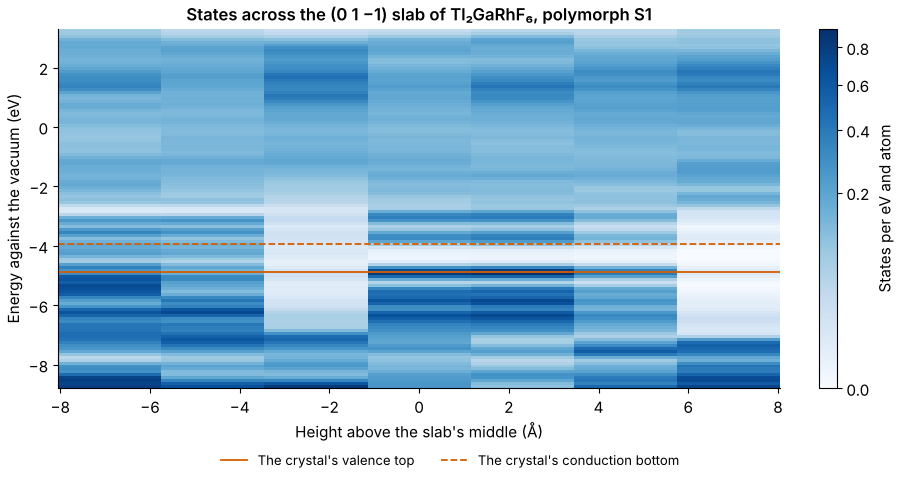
The density of states in slices across the (0 1 −1) slab in r²SCAN+rVV10, counting only what lies within the atoms' spheres, with each atom shared between its two nearest slices. It comes from a 4×2×1 mesh with each level broadened by a Gaussian of 0.1 eV, so edges are blurred and a wide band can show false dips. The colour scale is stretched at its low end, so that faint states show.

These are the states per eV and atom near the edges, by slices of height in Å. Energies are in eV from the crystal's valence top.

| Energy | −8.1 to −5.8 | −5.8 to −3.5 | −3.5 to −1.2 | −1.2 to 1.2 | 1.2 to 3.5 | 3.5 to 5.8 | 5.8 to 8.1 |
| --- | --- | --- | --- | --- | --- | --- | --- |
| −2.46 | 0.288 | 0.430 | 0.339 | 0.244 | 0.113 | 0.306 | 0.544 |
| −2.26 | 0.439 | 0.606 | 0.509 | 0.200 | 0.061 | 0.113 | 0.234 |
| −2.06 | 0.467 | 0.442 | 0.283 | 0.242 | 0.188 | 0.082 | 0.010 |
| −1.86 | 0.423 | 0.377 | 0.066 | 0.315 | 0.335 | 0.150 | 0.009 |
| −1.66 | 0.311 | 0.280 | 0.058 | 0.448 | 0.501 | 0.240 | 0.020 |
| −1.46 | 0.522 | 0.521 | 0.062 | 0.653 | 0.721 | 0.323 | 0.018 |
| −1.26 | 0.503 | 0.617 | 0.031 | 0.294 | 0.349 | 0.143 | 0.005 |
| −1.06 | 0.171 | 0.302 | 0.015 | 0.521 | 0.656 | 0.251 | 0.004 |
| −0.86 | 0.343 | 0.316 | 0.009 | 0.498 | 0.518 | 0.189 | 0.002 |
| −0.66 | 0.619 | 0.116 | 0.005 | 0.474 | 0.518 | 0.219 | 0.000 |
| −0.46 | 0.693 | 0.193 | 0.004 | 0.107 | 0.144 | 0.067 | 0.000 |
| −0.26 | 0.637 | 0.319 | 0.011 | 0.171 | 0.166 | 0.064 | 0.001 |
| −0.06 | 0.305 | 0.164 | 0.018 | 0.819 | 0.915 | 0.387 | 0.005 |
| 0.14 | 0.363 | 0.195 | 0.007 | 0.277 | 0.334 | 0.149 | 0.002 |
| 0.34 | 0.075 | 0.052 | 0.002 | 0.004 | 0.005 | 0.002 | 0.000 |
| 0.54 | 0.143 | 0.128 | 0.006 | 0.001 | 0.001 | 0.000 | 0.000 |
| 0.74 | 0.208 | 0.172 | 0.008 | 0.002 | 0.003 | 0.001 | 0.000 |
| 0.94 | 0.193 | 0.155 | 0.009 | 0.071 | 0.094 | 0.041 | 0.001 |
| 1.14 | 0.112 | 0.092 | 0.015 | 0.305 | 0.366 | 0.146 | 0.005 |
| 1.34 | 0.342 | 0.277 | 0.017 | 0.182 | 0.214 | 0.081 | 0.002 |
| 1.54 | 0.113 | 0.108 | 0.007 | 0.057 | 0.065 | 0.025 | 0.000 |
| 1.74 | 0.256 | 0.270 | 0.029 | 0.278 | 0.278 | 0.117 | 0.007 |
| 1.94 | 0.040 | 0.045 | 0.017 | 0.320 | 0.358 | 0.170 | 0.013 |
| 2.14 | 0.008 | 0.009 | 0.010 | 0.068 | 0.086 | 0.058 | 0.037 |
| 2.34 | 0.089 | 0.092 | 0.042 | 0.072 | 0.097 | 0.102 | 0.135 |
| 2.54 | 0.092 | 0.077 | 0.047 | 0.086 | 0.098 | 0.102 | 0.186 |
| 2.74 | 0.131 | 0.094 | 0.077 | 0.128 | 0.123 | 0.084 | 0.089 |
| 2.94 | 0.181 | 0.109 | 0.077 | 0.115 | 0.112 | 0.112 | 0.133 |
| 3.14 | 0.148 | 0.123 | 0.103 | 0.154 | 0.156 | 0.150 | 0.181 |
| 3.34 | 0.157 | 0.141 | 0.134 | 0.162 | 0.165 | 0.165 | 0.234 |

## The (011) face

The slab has 80 atoms in 2 repeats of the crystal, and as cut is 13.1 Å thick. No thicker one was run in DFT.

This is VASP's electrostatic energy of an electron, averaged over planes, on the slab's own zero. Each pair is a height above the slab's middle in Å and the energy in eV.

```
−13.24 4.024; −12.74 4.024; −12.24 4.023; −11.74 4.023; −11.24 4.023; −10.74 4.022; −10.24 4.022; −9.74 4.021; −9.24 4.017; −8.74 3.998; −8.24 3.914; −7.74 3.525; −7.24 2.425; −6.74 1.044; −6.24 −2.763; −5.74 −1.031; −5.24 1.512; −4.74 −3.653; −4.24 −13.997; −3.74 −9.054; −3.24 0.128; −2.74 0.883; −2.24 −4.553; −1.74 −4.292; −1.24 −2.829; −0.74 −2.839; −0.24 −3.473; 0.26 −5.960; 0.76 −2.162; 1.26 0.369; 1.76 −4.493; 2.26 −14.643; 2.76 −10.387; 3.26 −1.283; 3.76 −0.638; 4.26 −5.465; 4.76 −5.120; 5.26 −4.709; 5.76 −1.339; 6.26 1.532; 6.76 1.622; 7.26 1.811; 7.76 3.300; 8.26 3.487; 8.76 3.510; 9.26 3.513; 9.76 3.514; 10.26 3.514; 10.76 3.514; 11.26 3.514; 11.76 3.514; 12.26 3.515; 12.76 3.515; 13.26 3.515
```

The vacuum level, read 1.5 Å from the cell's edge, is 4.023 eV below the slab and 3.515 above it. It changes by 0.001 eV over the next 0.7 Å inward.

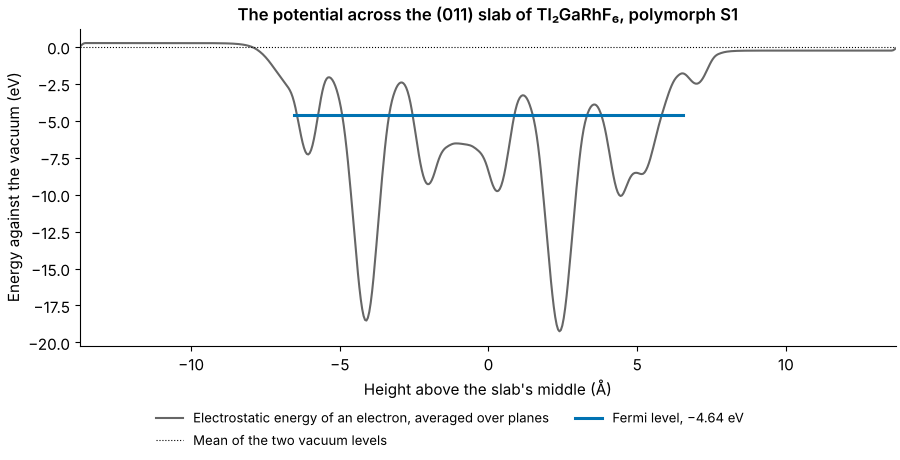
The potential across the (011) slab in r²SCAN+rVV10, with its Fermi level. The step at the cell's edge is the dipole correction.

At each point of the relaxation the driver returned the mean vacuum level and the held cores' mean potential, in eV.

| Point | Vacuum | Cores | Difference |
| --- | --- | --- | --- |
| 1 | 3.730 | −108.365 | 112.095 |
| 2 | 3.791 | −108.418 | 112.209 |
| 3 | 3.769 | −108.397 | 112.166 |

```
 E-fermi :  -0.8715     XC(G=0):  -5.4348     alpha+bet : -4.2415
```

The slab's Fermi level is −0.871 eV, so its work function is 4.89 and 4.39 eV below and above. The crystal has a gap and this slab has none, so the face's own states hold the Fermi level, and it gives no band edges.

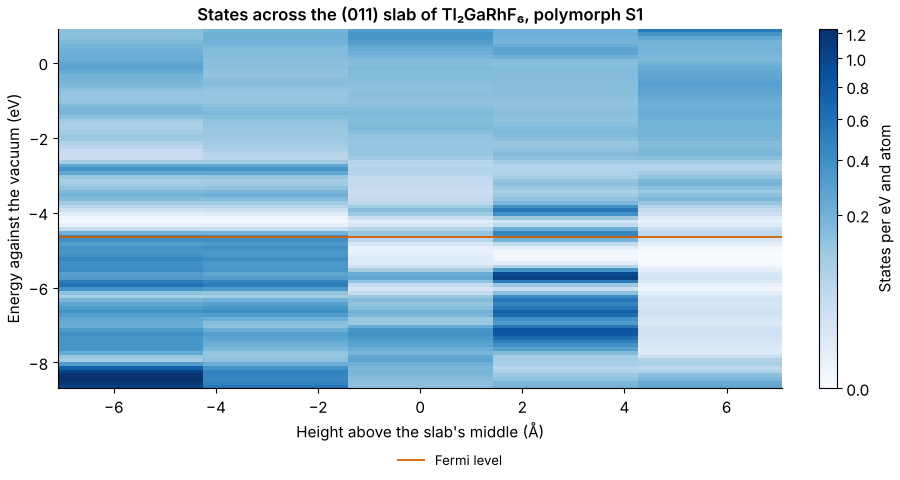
The density of states in slices across the (011) slab in r²SCAN+rVV10, counting only what lies within the atoms' spheres, with each atom shared between its two nearest slices. It comes from a 4×2×1 mesh with each level broadened by a Gaussian of 0.1 eV, so edges are blurred and a wide band can show false dips. The colour scale is stretched at its low end, so that faint states show.

## The hybrid's correction

A semilocal functional usually puts a crystal's filled levels too high and its gap too narrow. The effect of the hybrid HSE06 is found on a thin slab of 40 atoms cut on (0 1 −1) and relaxed in PET-MAD, and on the crystal. Each is run in both functionals at one geometry, cutoff (500 eV) and mesh, so that those errors cancel. The slab gives the move of the valence top against the vacuum, and the crystal the change of the gap.

The thin slab in r²SCAN+rVV10, with its cycles, its levels at the two edges and its planar average:

```
       N       E                     dE             d eps       ncg     rms          rms(c)
DAV:   1    -0.704779533601E+03   -0.70478E+03   -0.98124E+00  1425   0.227E+01    0.102E+01
DAV:   2    -0.705442334683E+03   -0.66280E+00   -0.34065E+01  1620   0.127E+01    0.122E+01
DAV:   3    -0.704569806717E+03    0.87253E+00   -0.72371E+00  1605   0.548E+00    0.467E+00
DAV:   4    -0.704590516463E+03   -0.20710E-01   -0.22191E-01  1665   0.227E+00    0.389E+00
DAV:   5    -0.704570381400E+03    0.20135E-01   -0.50188E-02  1665   0.115E+00    0.357E+00
DAV:   6    -0.704529795486E+03    0.40586E-01   -0.35281E-02  1650   0.145E+00    0.259E+00
DAV:   7    -0.704481280864E+03    0.48515E-01   -0.13092E-01  1635   0.353E+00    0.457E-01
DAV:   8    -0.704482002905E+03   -0.72204E-03   -0.46287E-02  1590   0.987E-01    0.527E-01
DAV:   9    -0.704479297440E+03    0.27055E-02   -0.49997E-03  1680   0.366E-01    0.551E-01
DAV:  10    -0.704476361736E+03    0.29357E-02   -0.14841E-03  1800   0.329E-01    0.485E-01
DAV:  11    -0.704472853965E+03    0.35078E-02   -0.14065E-03  1635   0.485E-01    0.278E-01
DAV:  12    -0.704470661210E+03    0.21928E-02   -0.27559E-03  1635   0.506E-01    0.107E-01
DAV:  13    -0.704470183515E+03    0.47770E-03   -0.20133E-03  1665   0.279E-01    0.712E-02
DAV:  14    -0.704469634008E+03    0.54951E-03   -0.55129E-04  1575   0.277E-01    0.601E-02
DAV:  15    -0.704469540406E+03    0.93602E-04   -0.77969E-04  1500   0.185E-01    0.623E-02
DAV:  16    -0.704469721083E+03   -0.18068E-03   -0.29178E-04  1425   0.821E-02    0.424E-02
DAV:  17    -0.704469767288E+03   -0.46205E-04   -0.28726E-05   750   0.406E-02    0.284E-02
DAV:  18    -0.704469821782E+03   -0.54493E-04   -0.20930E-04  1185   0.129E-01    0.212E-02
DAV:  19    -0.704470019846E+03   -0.19806E-03   -0.13019E-04  1350   0.406E-02    0.272E-02
DAV:  20    -0.704470164231E+03   -0.14438E-03   -0.13195E-05   705   0.241E-02    0.291E-02
DAV:  21    -0.704470251676E+03   -0.87445E-04   -0.95841E-05  1035   0.513E-02    0.387E-02
DAV:  22    -0.704470313475E+03   -0.61799E-04   -0.28500E-05   870   0.260E-02    0.308E-02
DAV:  23    -0.704470340347E+03   -0.26872E-04   -0.31284E-05   780   0.240E-02    0.231E-02
DAV:  24    -0.704470371592E+03   -0.31245E-04   -0.85017E-06   765   0.180E-02    0.186E-02
DAV:  25    -0.704470389788E+03   -0.18196E-04   -0.65184E-06   660   0.207E-02    0.120E-02
DAV:  26    -0.704470426719E+03   -0.36930E-04   -0.10826E-05   750   0.165E-02    0.636E-03
DAV:  27    -0.704470452130E+03   -0.25412E-04   -0.51466E-06   645   0.145E-02    0.392E-03
DAV:  28    -0.704470478245E+03   -0.26115E-04   -0.53371E-06   675   0.127E-02    0.837E-03
DAV:  29    -0.704470481748E+03   -0.35030E-05   -0.37721E-06   720   0.126E-02
   1 F= -.70447048E+03 E0= -.70447048E+03  d E =-.169143E-13

 k-point     1 :       0.0000    0.0000    0.0000
  band No.  band energies     occupation 
    202      -2.0759      2.00000
    203      -1.9714      2.00000
    204      -1.6811      2.00000
    205      -0.8774      0.00000
    206      -0.5928      0.00000
    207      -0.5509      0.00000

 k-point     2 :       0.3333    0.0000    0.0000
  band No.  band energies     occupation 
    202      -2.1049      2.00000
    203      -2.0769      2.00000
    204      -1.6821      2.00000
    205      -1.3449      0.00000
    206      -1.1297      0.00000
    207      -0.5109      0.00000

−10.56 3.397; −10.06 3.397; −9.56 3.397; −9.06 3.398; −8.56 3.398; −8.06 3.398; −7.56 3.399; −7.06 3.399; −6.56 3.399; −6.06 3.396; −5.56 3.380; −5.06 3.289; −4.56 2.745; −4.06 −0.942; −3.56 −6.459; −3.06 −6.839; −2.56 −7.095; −2.06 −5.937; −1.56 −5.884; −1.06 −7.498; −0.56 −2.793; −0.06 −2.542; 0.44 −1.940; 0.94 −3.565; 1.44 −4.317; 1.94 −6.623; 2.44 −5.696; 2.94 −4.165; 3.44 −3.228; 3.94 −0.697; 4.44 1.228; 4.94 2.065; 5.44 2.293; 5.94 2.343; 6.44 2.354; 6.94 2.356; 7.44 2.357; 7.94 2.357; 8.44 2.357; 8.94 2.356; 9.44 2.356; 9.94 2.356; 10.44 2.356
```

The crystal in r²SCAN+rVV10:

```
       N       E                     dE             d eps       ncg     rms          rms(c)
DAV:   1    -0.708583044298E+03   -0.70858E+03   -0.74915E+00  1200   0.159E+01    0.323E+00
DAV:   2    -0.708539762928E+03    0.43281E-01   -0.14552E+00  1380   0.864E+00    0.352E+00
DAV:   3    -0.708508081582E+03    0.31681E-01   -0.46520E-01  1785   0.338E+00    0.267E+00
DAV:   4    -0.708507967518E+03    0.11406E-03   -0.74321E-02  1815   0.138E+00    0.264E+00
DAV:   5    -0.708508751415E+03   -0.78390E-03   -0.13621E-02  1800   0.438E-01    0.216E+00
DAV:   6    -0.708503566965E+03    0.51844E-02   -0.22587E-02  1725   0.653E-01    0.215E-01
DAV:   7    -0.708503737821E+03   -0.17086E-03   -0.39792E-03  1680   0.332E-01    0.113E-01
DAV:   8    -0.708504352685E+03   -0.61486E-03   -0.79356E-04  1830   0.115E-01    0.132E-01
DAV:   9    -0.708504159395E+03    0.19329E-03   -0.21770E-04  1380   0.599E-02    0.361E-02
DAV:  10    -0.708504137308E+03    0.22087E-04   -0.63191E-05  1215   0.282E-02    0.236E-02
DAV:  11    -0.708504107399E+03    0.29908E-04   -0.20044E-05   900   0.200E-02    0.112E-02
DAV:  12    -0.708504095284E+03    0.12116E-04   -0.74025E-06   810   0.117E-02    0.468E-03
DAV:  13    -0.708504090299E+03    0.49852E-05   -0.28490E-06   720   0.997E-03
   1 F= -.70850409E+03 E0= -.70850409E+03  d E =-.455962E-33

 k-point     1 :       0.0000    0.0000    0.0000
  band No.  band energies     occupation 
    202       2.6240      2.00000
    203       2.6508      2.00000
    204       2.6877      2.00000
    205       3.8143      0.00000
    206       4.1627      0.00000
    207       4.4612      0.00000

 k-point     2 :       0.5000    0.0000    0.0000
  band No.  band energies     occupation 
    202       2.5140      2.00000
    203       2.6385      2.00000
    204       2.6833      2.00000
    205       3.7003      0.00000
    206       3.8168      0.00000
    207       4.4340      0.00000
```

The thin slab in HSE06, with its cycles, its levels at the two edges and its planar average:

```
       N       E                     dE             d eps       ncg     rms          rms(c)
DAV:   1    -0.216695102620E+03   -0.21670E+03   -0.10463E+01  1300   0.209E+01    0.390E+00
DAV:   2    -0.216976123228E+03   -0.28102E+00   -0.25680E+00  1560   0.852E+00    0.345E+00
DAV:   3    -0.216925830858E+03    0.50292E-01   -0.28797E-01  1720   0.244E+00    0.301E+00
DAV:   4    -0.216847093490E+03    0.78737E-01   -0.15620E-01  1480   0.224E+00    0.179E+00
DAV:   5    -0.216835814539E+03    0.11279E-01   -0.10904E-01  1520   0.163E+00    0.937E-01
DAV:   6    -0.216830680468E+03    0.51341E-02   -0.42685E-02  1620   0.124E+00    0.609E-01
DAV:   7    -0.216828972995E+03    0.17075E-02   -0.16674E-02  1420   0.827E-01    0.306E-01
DAV:   8    -0.216828633762E+03    0.33923E-03   -0.27874E-03  1820   0.269E-01    0.134E-01
DAV:   9    -0.216828791028E+03   -0.15727E-03   -0.14198E-03  1760   0.147E-01    0.112E-01
DAV:  10    -0.216828861892E+03   -0.70864E-04   -0.61185E-04  1440   0.191E-01    0.470E-02
DAV:  11    -0.216828909187E+03   -0.47295E-04   -0.11281E-04  1480   0.647E-02    0.416E-02
DAV:  12    -0.216828957417E+03   -0.48230E-04   -0.80698E-05  1440   0.452E-02    0.275E-02
DAV:  13    -0.216829007122E+03   -0.49704E-04   -0.38981E-05   980   0.394E-02    0.186E-02
DAV:  14    -0.216829127098E+03   -0.11998E-03   -0.39286E-05  1400   0.294E-02    0.291E-02
DAV:  15    -0.216829138125E+03   -0.11027E-04   -0.11876E-05   900   0.259E-02    0.242E-02
DAV:  16    -0.216829147168E+03   -0.90427E-05   -0.78368E-06   760   0.133E-02    0.183E-02
DAV:  17    -0.216829178753E+03   -0.31585E-04   -0.67373E-06   720   0.131E-02    0.952E-03
DAV:  18    -0.216829231196E+03   -0.52443E-04   -0.82688E-06   740   0.138E-02    0.644E-03
DAV:  19    -0.216829264609E+03   -0.33413E-04   -0.11930E-05   780   0.130E-02    0.173E-02
DAV:  20    -0.216829275767E+03   -0.11158E-04   -0.34825E-06   760   0.115E-02    0.192E-02
DAV:  21    -0.216829278596E+03   -0.28289E-05   -0.14785E-06   720   0.744E-03
   1 F= -.21682928E+03 E0= -.21682928E+03  d E =-.887581E-76

 k-point     1 :       0.0000    0.0000    0.0000
  band No.  band energies     occupation 
    202      -3.0625      2.00000
    203      -2.8299      2.00000
    204      -2.6826      2.00000
    205      -0.3581      0.00000
    206      -0.0731      0.00000
    207      -0.0028      0.00000

 k-point     2 :       0.3333    0.0000    0.0000
  band No.  band energies     occupation 
    202      -3.0858      2.00000
    203      -2.9416      2.00000
    204      -2.6834      2.00000
    205      -1.0615      0.00000
    206      -0.8320      0.00000
    207       0.1078      0.00000

−10.56 3.394; −10.06 3.394; −9.56 3.394; −9.06 3.393; −8.56 3.393; −8.06 3.392; −7.56 3.391; −7.06 3.389; −6.56 3.387; −6.06 3.382; −5.56 3.365; −5.06 3.275; −4.56 2.742; −4.06 −0.931; −3.56 −6.420; −3.06 −6.793; −2.56 −7.027; −2.06 −5.880; −1.56 −5.859; −1.06 −7.467; −0.56 −2.770; −0.06 −2.523; 0.44 −1.935; 0.94 −3.545; 1.44 −4.293; 1.94 −6.594; 2.44 −5.662; 2.94 −4.127; 3.44 −3.204; 3.94 −0.704; 4.44 1.202; 4.94 2.033; 5.44 2.263; 5.94 2.315; 6.44 2.327; 6.94 2.329; 7.44 2.330; 7.94 2.330; 8.44 2.330; 8.94 2.331; 9.44 2.331; 9.94 2.331; 10.44 2.331
```

The crystal in HSE06:

```
       N       E                     dE             d eps       ncg     rms          rms(c)
DAV:   1    -0.218661277229E+03   -0.21866E+03   -0.10145E+01  1200   0.211E+01    0.381E+00
DAV:   2    -0.218899424609E+03   -0.23815E+00   -0.20532E+00  1350   0.773E+00    0.330E+00
DAV:   3    -0.218837203170E+03    0.62221E-01   -0.30228E-01  1680   0.276E+00    0.276E+00
DAV:   4    -0.218776567408E+03    0.60636E-01   -0.13596E-01  1380   0.203E+00    0.132E+00
DAV:   5    -0.218772842379E+03    0.37250E-02   -0.21000E-02  1470   0.815E-01    0.643E-01
DAV:   6    -0.218771394328E+03    0.14481E-02   -0.87792E-03  1290   0.576E-01    0.144E-01
DAV:   7    -0.218771371978E+03    0.22350E-04   -0.92106E-04  1650   0.209E-01    0.137E-01
DAV:   8    -0.218771345996E+03    0.25982E-04   -0.24669E-04  1680   0.801E-02    0.109E-01
DAV:   9    -0.218771346610E+03   -0.61386E-06   -0.33406E-04  1470   0.106E-01    0.558E-02
DAV:  10    -0.218771329248E+03    0.17362E-04   -0.20465E-04  1620   0.816E-02    0.326E-02
DAV:  11    -0.218771329067E+03    0.18129E-06   -0.51019E-05  1080   0.355E-02    0.219E-02
DAV:  12    -0.218771330581E+03   -0.15140E-05   -0.92642E-06   720   0.182E-02
   1 F= -.21877133E+03 E0= -.21877133E+03  d E =-.546705E-32

 k-point     1 :       0.0000    0.0000    0.0000
  band No.  band energies     occupation 
    202       1.6531      2.00000
    203       1.7641      2.00000
    204       1.7777      2.00000
    205       4.3579      0.00000
    206       4.7309      0.00000
    207       5.1256      0.00000

 k-point     2 :       0.5000    0.0000    0.0000
  band No.  band energies     occupation 
    202       1.6477      2.00000
    203       1.7014      2.00000
    204       1.7092      2.00000
    205       3.9970      0.00000
    206       4.1227      0.00000
    207       5.1212      0.00000
```

| eV | r²SCAN+rVV10 | HSE06 |
| --- | --- | --- |
| Slab (3×1×1): vacuum level | 2.877 | 2.862 |
| Slab: highest filled level | −1.681 | −2.683 |
| Slab: their difference | 4.558 | 5.545 |
| Crystal (2×1×1): highest filled level | 2.688 | 1.778 |
| Crystal: lowest empty level | 3.700 | 3.997 |
| Crystal: gap on that mesh | 1.012 | 2.219 |

HSE06 changes the ionisation energy by 5.545 − 4.558 = +0.987 eV, and the gap by +1.207 eV, to 2.14. The electron affinity therefore changes by −0.220 eV. These changes are applied to every face, which assumes that the thin slab's levels respond as the crystal's do. As a test, the thin slab's own gap goes from 0.336 to 1.621 eV, a change that differs from the crystal's by 0.078 eV. That is taken as the error of the shift, though it tests the gap and not the valence top alone.

## The alignment

| Face | Ionisation energy, r²SCAN+rVV10 (eV) | Electron affinity (eV) | Ionisation energy, shifted by HSE06 (eV) | Electron affinity (eV) |
| --- | --- | --- | --- | --- |
| (0 1 −1) | 4.88 | 3.95 | 5.87 | 3.73 |

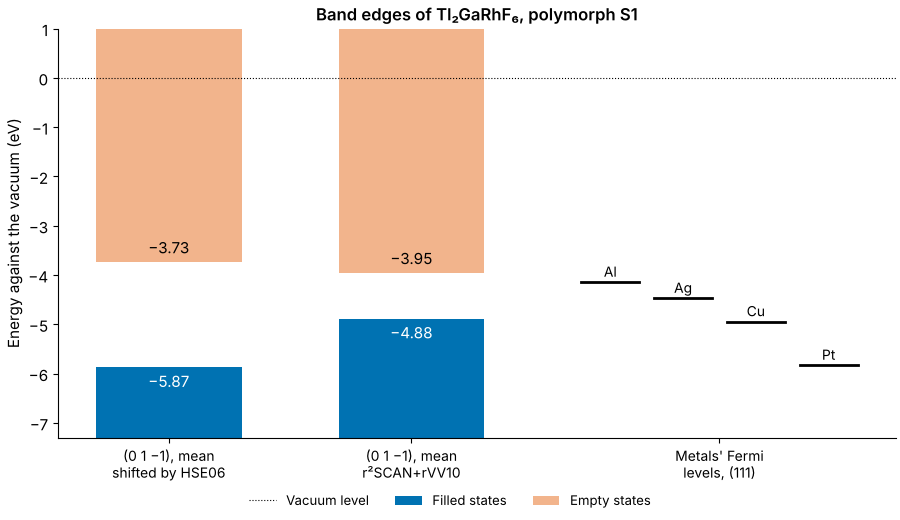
The band edges against the vacuum, face by face, beside the Fermi levels of metals as calculated in r²SCAN+rVV10. A mean is that of a slab's two unlike sides.

In r²SCAN+rVV10 the (0 1 −1) slab has an empty level 0.45 eV below the conduction bottom, with 37% of it on the outer 35% of the atoms.

By the Schottky–Mott rule a metal of work function Φ has a barrier of Φ less the affinity for electrons, and of the ionisation energy less Φ for holes. A negative barrier means that carriers spill in. Real interfaces have states of their own, which draw the barriers toward a common value. The metals' work functions come from (111) slabs, calculated in r²SCAN+rVV10 by the same method. For each, the Fermi level and the planar average were:

```
Al, 9 layers, 20×20×1 mesh

 E-fermi :   4.0038     XC(G=0):  -7.6679     alpha+bet : -9.9940

−14.64 8.146; −13.14 8.146; −11.64 8.032; −10.14 3.371; −8.64 −3.695; −7.14 −11.490; −5.64 3.044; −4.14 −6.661; −2.64 −9.401; −1.14 3.188; 0.36 −9.142; 1.86 −6.858; 3.36 3.047; 4.86 −11.383; 6.36 −4.547; 7.86 2.814; 9.36 −13.411; 10.86 7.278; 12.36 8.130; 13.86 8.147; 15.36 8.145
```

So Al has 8.146 − (4.004) = 4.14 eV.

```
Ag, 9 layers, 20×20×1 mesh

 E-fermi :   3.0705     XC(G=0):  -8.9833     alpha+bet : -6.3007

−15.12 7.538; −13.62 7.537; −12.12 7.489; −10.62 5.384; −9.12 −10.134; −7.62 −4.396; −6.12 2.654; −4.62 −13.264; −3.12 0.235; −1.62 −0.237; −0.12 −13.071; 1.38 2.918; 2.88 −5.026; 4.38 −9.917; 5.88 3.656; 7.38 −9.875; 8.88 −4.741; 10.38 3.585; 11.88 7.450; 13.38 7.536; 14.88 7.538
```

So Ag has 7.538 − (3.070) = 4.47 eV.

```
Cu, 10 layers, 22×22×1 mesh

 E-fermi :   1.7365     XC(G=0):  -9.4817     alpha+bet : -7.3724

−14.81 6.679; −13.31 6.674; −11.81 6.627; −10.31 4.255; −8.81 −5.879; −7.31 −8.695; −5.81 −1.137; −4.31 0.255; −2.81 −7.567; −1.31 −7.301; 0.19 0.661; 1.69 −1.623; 3.19 −9.003; 4.69 −5.147; 6.19 1.355; 7.69 −3.765; 9.19 −9.046; 10.69 5.743; 12.19 6.656; 13.69 6.675; 15.19 6.680
```

So Cu has 6.679 − (1.736) = 4.94 eV.

```
Pt, 9 layers, 20×20×1 mesh

 E-fermi :   4.3449     XC(G=0): -10.1580     alpha+bet : -9.2344

−14.69 10.172; −13.19 10.170; −11.69 10.127; −10.19 6.765; −8.69 −10.223; −7.19 −10.721; −5.69 3.965; −4.19 −12.144; −2.69 −10.215; −1.19 3.995; 0.31 −12.902; 1.81 −9.117; 3.31 3.831; 4.81 −13.684; 6.31 −8.427; 7.81 4.113; 9.31 −14.334; 10.81 9.616; 12.31 10.164; 13.81 10.171; 15.31 10.172
```

So Pt has 10.172 − (4.345) = 5.83 eV.

The barriers are those on (0 1 −1), as the mean of its two sides, in the HSE06-shifted levels, whose ionisation energy is 5.87 eV and affinity 3.73 eV.

| Metal | Φ on (111) (eV) | Barrier for electrons (eV) | Barrier for holes (eV) |
| --- | --- | --- | --- |
| Al | 4.14 | 0.41 | 1.73 |
| Ag | 4.47 | 0.74 | 1.40 |
| Cu | 4.94 | 1.21 | 0.93 |
| Pt | 5.83 | 2.10 | 0.04 |

## Wall times

VASP, r²SCAN+rVV10: the crystal of 40 atoms on a 4×3×2 mesh took 23 minutes on a machine with 16 CPU cores. VASP, HSE06 and r²SCAN+rVV10 together: the crystal of 40 atoms on a 2×1×1 mesh took 8 minutes on a machine with 60 CPU cores. VASP, HSE06 and r²SCAN+rVV10 together: the thin slab of 40 atoms on a 3×1×1 mesh took 31 minutes on a machine with 60 CPU cores.

## Result

On (0 1 −1), the lowest of the faces that give band edges in DFT, the ionisation energy is 5.87 ± 0.10 eV and the electron affinity 3.73 ± 0.10 eV in the HSE06-shifted levels, with a gap of 2.14 eV. These are the means of its two unlike sides. The error in eV is 0.049 for the inner cores' scatter, 0.027 for the field inside, 0.019 for the last step of the relaxation, 0.033 for the mesh and 0.078 for the hybrid's shift, which combine as √(0.049² + 0.027² + 0.019² + 0.033² + 0.078²) = 0.103, and leaves out the functional's own. In r²SCAN+rVV10 they are 4.88 and 3.95 eV, which shows how much the functional matters.

By the Schottky–Mott rule, which ignores the interface's own states, the barrier for electrons from Al is 0.41 eV, and that for holes from Pt is 0.04 eV. Water's redox levels weren't simulated, so nothing is claimed about splitting it.

## Limits

The faces are clean and in vacuum. Water, adsorbates or another termination add dipoles, which would move these levels. Spin–orbit coupling is left out, and would move an edge that lies on a heavy element. (011) gives no band edges, since its slab has no gap, so the face's own states set the potential inside it.
